# Local structure and the atoms' vibrations: Ca2Sn5I2O6, polymorph S1

The nominal charges in Ca2Sn5I2O6 are Ca +2, Sn +2, I -1 and O -2.

The phonons here are calculated in the learned interatomic potential that was used for the structure search.

Total scattering and X-ray absorption fine structure see distances between atoms, blurred by vibration. Neighbours tend to move together, so the blur is less than their separate motions would give. For two atoms joined by the unit vector d, the mean square relative displacement is σ² = d·U₁·d + d·U₂·d − 2⟨(d·u₁)(d·u₂)⟩, where U is an atom's own mean square displacement and the last term is summed over all the phonons with their phases.

## Polymorph S1

The phonons are the learned potential's, from a supercell of 1860 atoms and a mesh of 10×8×8 wave vectors. Distances are those of its static structure, with no thermal expansion.

### Near contacts

Each row is a set of contacts that symmetry makes equal, in the first shell of its two elements. Two elements are listed if their shortest distance is within 1.25 times the larger of their nearest-neighbour distances. A shell ends at the widest gap in their distances that begins within 1.35 times the shortest. σ² is in Å². The last column is the share of the two atoms' separate motion at 300 K that their moving together removes.

| Pair | Length (Å) | In the primitive cell | σ² at 20 K | σ² at 100 K | σ² at 200 K | σ² at 300 K | σ² at 450 K | σ² at 600 K | Correlation |
| --- | --- | --- | --- | --- | --- | --- | --- | --- | --- |
| Ca–O | 2.248 | 2 | 0.0033 | 0.0034 | 0.0040 | 0.0048 | 0.0064 | 0.0081 | 72% |
| Ca–O | 2.316 | 2 | 0.0042 | 0.0044 | 0.0054 | 0.0068 | 0.0093 | 0.0120 | 73% |
| Ca–O | 2.320 | 2 | 0.0043 | 0.0045 | 0.0055 | 0.0070 | 0.0095 | 0.0123 | 74% |
| Ca–O | 2.321 | 2 | 0.0041 | 0.0043 | 0.0053 | 0.0067 | 0.0092 | 0.0118 | 72% |
| Ca–O | 2.385 | 2 | 0.0052 | 0.0055 | 0.0072 | 0.0095 | 0.0133 | 0.0173 | 70% |
| Ca–O | 2.386 | 2 | 0.0048 | 0.0051 | 0.0065 | 0.0085 | 0.0118 | 0.0152 | 71% |
| Ca–O | 2.387 | 2 | 0.0047 | 0.0051 | 0.0065 | 0.0085 | 0.0118 | 0.0153 | 61% |
| Ca–O | 2.388 | 2 | 0.0048 | 0.0053 | 0.0071 | 0.0094 | 0.0132 | 0.0172 | 68% |
| Ca–O | 2.438 | 2 | 0.0056 | 0.0062 | 0.0084 | 0.0112 | 0.0159 | 0.0207 | 59% |
| Ca–O | 2.675 | 2 | 0.0086 | 0.0125 | 0.0206 | 0.0295 | 0.0432 | 0.0572 | 19% |
| Sn–O | 1.986 | 2 | 0.0020 | 0.0020 | 0.0022 | 0.0025 | 0.0030 | 0.0037 | 91% |
| Sn–O | 2.023 | 2 | 0.0021 | 0.0021 | 0.0024 | 0.0027 | 0.0034 | 0.0043 | 91% |
| Sn–O | 2.056 | 2 | 0.0024 | 0.0024 | 0.0027 | 0.0031 | 0.0039 | 0.0049 | 87% |
| Sn–O | 2.056 | 2 | 0.0025 | 0.0025 | 0.0028 | 0.0033 | 0.0043 | 0.0054 | 91% |
| Sn–O | 2.079 | 2 | 0.0025 | 0.0026 | 0.0029 | 0.0034 | 0.0044 | 0.0055 | 88% |
| Sn–O | 2.082 | 2 | 0.0027 | 0.0027 | 0.0031 | 0.0037 | 0.0048 | 0.0061 | 88% |
| Sn–O | 2.103 | 2 | 0.0027 | 0.0027 | 0.0031 | 0.0037 | 0.0049 | 0.0062 | 89% |
| Sn–O | 2.121 | 2 | 0.0027 | 0.0028 | 0.0032 | 0.0039 | 0.0051 | 0.0065 | 86% |
| Sn–O | 2.125 | 2 | 0.0028 | 0.0030 | 0.0035 | 0.0043 | 0.0058 | 0.0073 | 88% |
| Sn–O | 2.136 | 2 | 0.0029 | 0.0030 | 0.0035 | 0.0043 | 0.0057 | 0.0073 | 86% |
| Sn–O | 2.175 | 2 | 0.0032 | 0.0034 | 0.0042 | 0.0053 | 0.0072 | 0.0092 | 77% |
| Sn–O | 2.181 | 2 | 0.0034 | 0.0037 | 0.0047 | 0.0061 | 0.0084 | 0.0109 | 84% |
| Sn–O | 2.186 | 2 | 0.0033 | 0.0035 | 0.0043 | 0.0054 | 0.0074 | 0.0095 | 83% |
| I–O | 3.537 | 2 | 0.0051 | 0.0068 | 0.0105 | 0.0147 | 0.0213 | 0.0280 | 65% |
| I–O | 3.618 | 2 | 0.0047 | 0.0075 | 0.0123 | 0.0174 | 0.0254 | 0.0336 | 53% |
| I–O | 3.690 | 2 | 0.0050 | 0.0092 | 0.0157 | 0.0226 | 0.0331 | 0.0438 | 48% |
| I–O | 3.749 | 2 | 0.0059 | 0.0098 | 0.0164 | 0.0235 | 0.0345 | 0.0457 | 34% |
| I–O | 3.839 | 2 | 0.0078 | 0.0162 | 0.0292 | 0.0428 | 0.0635 | 0.0843 | 32% |
| I–O | 3.845 | 2 | 0.0052 | 0.0081 | 0.0132 | 0.0187 | 0.0273 | 0.0361 | 50% |
| I–O | 3.879 | 2 | 0.0058 | 0.0099 | 0.0166 | 0.0239 | 0.0350 | 0.0464 | 33% |
| I–O | 3.897 | 2 | 0.0060 | 0.0105 | 0.0179 | 0.0258 | 0.0379 | 0.0502 | 27% |
| I–O | 3.923 | 2 | 0.0051 | 0.0079 | 0.0130 | 0.0186 | 0.0271 | 0.0358 | 52% |
| I–O | 3.961 | 2 | 0.0057 | 0.0099 | 0.0168 | 0.0242 | 0.0355 | 0.0470 | 40% |
| I–O | 3.981 | 2 | 0.0056 | 0.0114 | 0.0201 | 0.0292 | 0.0430 | 0.0570 | 35% |
| I–O | 4.038 | 2 | 0.0083 | 0.0160 | 0.0285 | 0.0417 | 0.0618 | 0.0820 | 14% |
| I–O | 4.204 | 2 | 0.0060 | 0.0115 | 0.0202 | 0.0294 | 0.0433 | 0.0574 | 33% |
| Ca–I | 3.112 | 2 | 0.0034 | 0.0047 | 0.0076 | 0.0109 | 0.0159 | 0.0211 | 72% |
| Ca–I | 3.139 | 2 | 0.0034 | 0.0047 | 0.0076 | 0.0109 | 0.0160 | 0.0212 | 71% |
| Ca–I | 3.390 | 2 | 0.0045 | 0.0083 | 0.0148 | 0.0217 | 0.0321 | 0.0427 | 39% |
| Sn–I | 3.005 | 2 | 0.0023 | 0.0035 | 0.0060 | 0.0087 | 0.0129 | 0.0171 | 82% |
| Sn–I | 3.204 | 2 | 0.0040 | 0.0090 | 0.0170 | 0.0253 | 0.0377 | 0.0502 | 38% |

Where a shell is narrow, a measurement sees its thermal σ² and the static variance of its lengths added together. By kind, and split at any gap of over 0.2 Å, these are:

| Pair | Contacts in the primitive cell | Mean length (Å) | Static variance (Å²) | Thermal σ² at 20 K (Å²) | At 300 K | Range of lengths (Å) | Range of σ² at 300 K |
| --- | --- | --- | --- | --- | --- | --- | --- |
| Ca–O from 2.25 Å | 18 | 2.354 | 0.0029 | 0.0045 | 0.0080 | 2.248 to 2.438 | 0.0048 to 0.0112 |
| Ca–O from 2.67 Å | 2 | 2.675 | 0.0000 | 0.0086 | 0.0295 | 2.675 to 2.675 | 0.0295 to 0.0295 |
| Sn–O | 26 | 2.101 | 0.0035 | 0.0027 | 0.0040 | 1.986 to 2.186 | 0.0025 to 0.0061 |
| I–O | 26 | 3.859 | 0.0296 | 0.0059 | 0.0256 | 3.537 to 4.204 | 0.0147 to 0.0428 |
| Ca–I from 3.11 Å | 4 | 3.125 | 0.0002 | 0.0034 | 0.0109 | 3.112 to 3.139 | 0.0109 to 0.0109 |
| Ca–I from 3.39 Å | 2 | 3.390 | 0.0000 | 0.0045 | 0.0217 | 3.390 to 3.390 | 0.0217 to 0.0217 |
| Sn–I | 4 | 3.104 | 0.0099 | 0.0032 | 0.0170 | 3.005 to 3.204 | 0.0087 to 0.0253 |

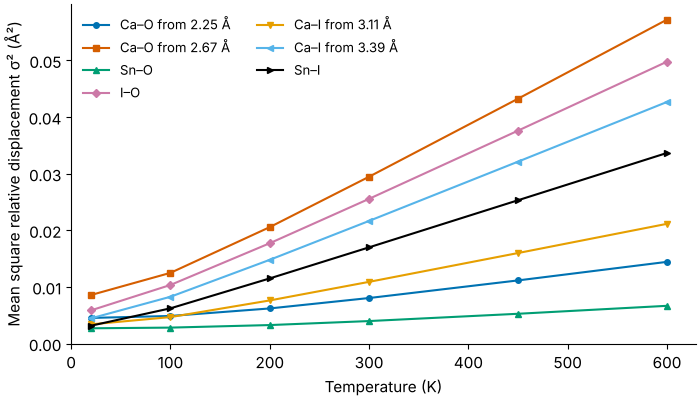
The mean σ² of each kind of near contact in S1. A stiff bond has a small value that rises slowly.

### Pair distribution

Every pair within 13.5 Å adds a Gaussian of variance σ² at its distance. With ρᵢⱼ(r) the pairs of two elements per Å and per atom, each counted from both of its atoms, ρ the atoms per Å³ and w an element's weight, G(r) = Σ wᵢ·wⱼ·ρᵢⱼ(r)/(⟨w⟩²·r) − 4πr·ρ. Here ρ = 1/23.308. For X-rays w is taken as the atomic number, and for neutrons it is the natural element's scattering length in pymatgen's table. At 300 K, in 1/Å²:

| r (Å) | X-rays | neutrons |
| --- | --- | --- |
| 1.20 | −0.65 | −0.65 |
| 1.30 | −0.70 | −0.70 |
| 1.40 | −0.75 | −0.75 |
| 1.50 | −0.81 | −0.81 |
| 1.60 | −0.86 | −0.86 |
| 1.70 | −0.92 | −0.92 |
| 1.80 | −0.97 | −0.97 |
| 1.90 | −0.93 | −0.81 |
| 2.00 | −0.05 | 1.41 |
| 2.10 | 0.58 | 3.03 |
| 2.20 | −0.23 | 1.41 |
| 2.30 | −0.77 | 0.60 |
| 2.40 | −0.98 | 0.12 |
| 2.50 | −1.21 | −0.71 |
| 2.60 | −1.35 | −1.04 |
| 2.70 | −1.37 | −0.61 |
| 2.80 | −1.33 | −0.16 |
| 2.90 | −1.04 | −0.27 |
| 3.00 | −0.52 | −0.50 |
| 3.10 | −0.31 | −0.43 |
| 3.20 | −0.15 | −0.32 |
| 3.30 | 0.35 | −0.13 |
| 3.40 | 0.77 | 0.16 |
| 3.50 | 1.24 | 0.37 |
| 3.60 | 1.32 | 0.47 |
| 3.70 | 1.73 | 0.83 |
| 3.80 | 2.25 | 1.21 |
| 3.90 | 1.98 | 1.12 |
| 4.00 | 1.43 | 0.69 |
| 4.10 | 0.98 | 0.28 |
| 4.20 | 0.48 | 0.08 |
| 4.30 | −0.02 | −0.02 |
| 4.40 | −0.32 | −0.01 |
| 4.50 | −0.36 | 0.18 |
| 4.60 | −0.33 | 0.46 |
| 4.70 | −0.40 | 0.44 |
| 4.80 | −0.60 | −0.08 |
| 4.90 | −0.85 | −0.68 |
| 5.00 | −1.05 | −1.05 |
| 5.10 | −1.14 | −1.13 |
| 5.20 | −1.05 | −1.07 |
| 5.30 | −0.89 | −0.89 |
| 5.40 | −0.89 | −0.62 |
| 5.50 | −0.86 | −0.39 |
| 5.60 | −0.67 | −0.25 |
| 5.70 | −0.16 | 0.05 |
| 5.80 | 0.60 | 0.52 |
| 5.90 | 1.05 | 0.73 |
| 6.00 | 0.78 | 0.47 |
| 6.10 | 0.33 | −0.01 |
| 6.20 | 0.04 | −0.52 |
| 6.30 | 0.03 | −0.76 |
| 6.40 | 0.37 | −0.60 |
| 6.50 | 0.65 | −0.35 |
| 6.60 | 0.70 | −0.20 |
| 6.70 | 0.60 | −0.05 |
| 6.80 | 0.46 | 0.08 |
| 6.90 | 0.30 | 0.05 |
| 7.00 | 0.15 | −0.07 |
| 7.10 | 0.02 | −0.21 |
| 7.20 | 0.03 | −0.18 |
| 7.30 | 0.21 | 0.09 |
| 7.40 | 0.39 | 0.43 |
| 7.50 | 0.37 | 0.62 |
| 7.60 | 0.05 | 0.48 |
| 7.70 | −0.41 | 0.10 |
| 7.80 | −0.75 | −0.26 |
| 7.90 | −0.87 | −0.45 |
| 8.00 | −0.75 | −0.46 |

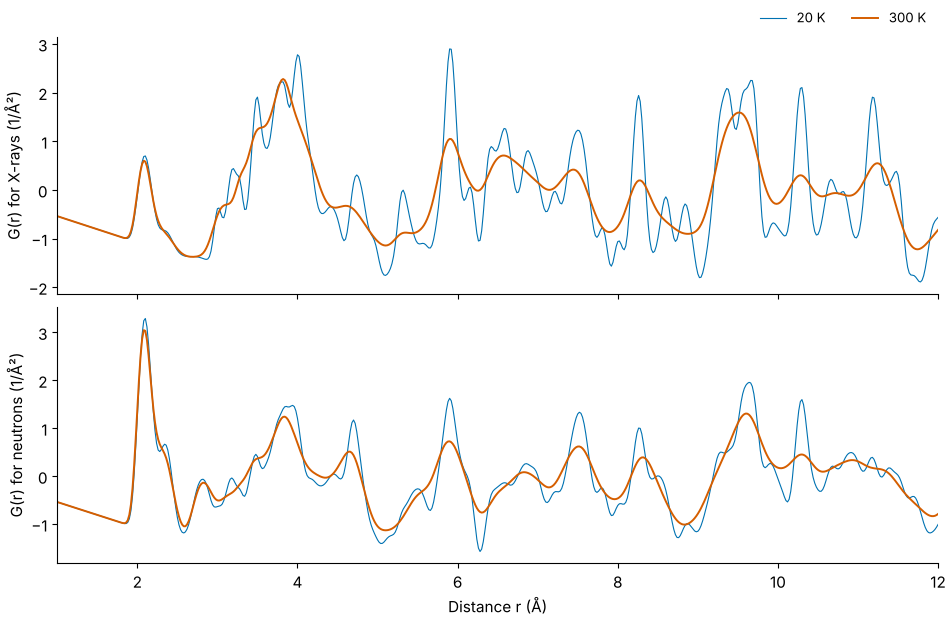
The reduced pair distribution function of S1 at 20 and 300 K, weighted for X-rays and for neutrons. The peaks' widths come from harmonic vibration alone, with no instrument's blur.

### Kinetic energies and isotopes

An atom's kinetic energy K is half of its share of every mode's energy, and its mean force constant is its mass times its mean square angular frequency. K exceeds the classical 3kT/2 by an amount that, when hot, goes as the force constant over the mass, so among one element's sites the stiffest draws the heavy isotopes most. Modes too soft to count elsewhere are given their classical energy here. For a nominal isotope one unit heavier than the element's mean mass m, whether or not it has one, ln β = (K/kT − 3/2)/(m + 1), to first order in the mass. For the first site below at 300 K that is (51.664/25.852 − 1.5)/(16.00 + 1) = 29.32×10⁻³. Between two phases at equilibrium the difference of their 1000 ln β is the vibrational part of the fractionation, per thousand. In the heaviest elements the nucleus's size matters more.

| Element | Atoms | Nearest neighbour (Å) | K at 20 K (meV) | K at 300 K | K at 600 K | Force constant (N/m) | 1000 ln β at 300 K | At 600 K |
| --- | --- | --- | --- | --- | --- | --- | --- | --- |
| O | 2 | 2.082 | 38.326 | 51.664 | 84.412 | 178 | 29.32 | 7.80 |
| O | 2 | 2.056 | 36.942 | 50.883 | 83.989 | 167 | 27.54 | 7.32 |
| O | 2 | 2.079 | 37.463 | 51.080 | 84.079 | 169 | 27.99 | 7.42 |
| O | 2 | 1.986 | 37.423 | 52.677 | 85.198 | 201 | 31.63 | 8.69 |
| O | 2 | 2.175 | 35.273 | 49.557 | 83.219 | 146 | 24.53 | 6.44 |
| O | 2 | 2.056 | 33.708 | 49.298 | 83.126 | 144 | 23.94 | 6.34 |
| Ca | 2 | 2.320 | 19.638 | 42.420 | 79.416 | 119 | 3.43 | 0.88 |
| Ca | 1 | 2.316 | 20.379 | 42.750 | 79.589 | 130 | 3.74 | 0.96 |
| Ca | 1 | 2.248 | 21.000 | 42.967 | 79.706 | 138 | 3.94 | 1.01 |
| Sn | 2 | 1.986 | 13.656 | 41.166 | 78.799 | 238 | 0.77 | 0.20 |
| Sn | 2 | 2.023 | 12.965 | 40.934 | 78.675 | 213 | 0.70 | 0.18 |
| Sn | 2 | 2.056 | 12.605 | 40.806 | 78.605 | 200 | 0.66 | 0.17 |
| Sn | 2 | 2.056 | 9.152 | 39.892 | 78.130 | 109 | 0.36 | 0.09 |
| Sn | 2 | 2.079 | 12.305 | 40.691 | 78.542 | 188 | 0.62 | 0.16 |
| I | 2 | 3.005 | 7.185 | 39.292 | 77.814 | 52 | 0.16 | 0.04 |
| I | 2 | 3.112 | 6.017 | 39.131 | 77.734 | 36 | 0.11 | 0.03 |

## Limits

The motion is harmonic, so the peaks are symmetric. These values have no error bar of their own. With the force constants interpolated between the supercell's own wave vectors, S1 has imaginary modes down to 0.22i THz, which are left out of any sum that meets them. At q = (0, −1/7, 0) in the conventional cell's reciprocal axes, interpolation gives 0.22i THz, and a supercell that holds that wave vector gives 0.18 THz. So that mode is an artefact of the interpolation. No separate long-range electric term is added to the phonons, so the splitting of longitudinal from transverse optical modes is missing at Γ and rough near it. A shell ends at the widest gap in its distances that begins within 1.35 times the shortest. For loose contacts a small change of structure can move that end far, so their counts and means can't be compared between polymorphs. The I–O contacts stop at 4.204 Å, and the next is at 4.609 Å.
